# Powder patterns and thermal motion: KRb3Ca6Au2F18, polymorph F1

DFT here is VASP in r²SCAN+rVV10.

The nominal charges in KRb3Ca6Au2F18 are K +1, Rb +1, Ca +2, Au +1 and F -1.

The phonons here are calculated in the learned interatomic potential that was used for the structure search.

A powder pattern is how a laboratory would recognise the phase. The lines' places follow from the cell by Bragg's law, λ = 2d sin θ, and their strengths from the structure factor F = Σ f·exp(−2π² g·U·g)·exp(2πi g·r), summed over the atoms. Here g is the reciprocal vector of length 1/d, r an atom's place, U its tensor of mean square displacements, and f its scattering strength. For X-rays f starts at the atomic number and falls with sin θ/λ, and for neutrons it's a fixed length, which doesn't grow with the atomic number. Both come from standard tables for neutral, natural atoms. The wavelength is set to λ = 1.5406 Å (copper Kα₁) throughout.

Polymorph F1 is an ensemble of orderings. Patterns were simulated for ordering F1-1 (P2_1, 60 atoms) and ordering F1-10 (P1, 60 atoms), which stand for 82% and 13% of its weight at 300 K, each for itself and for any uncalculated orderings that are assigned to it. The drawn pattern is their sum with those weights. Each is a periodic ordering, so disorder within a crystal isn't included.

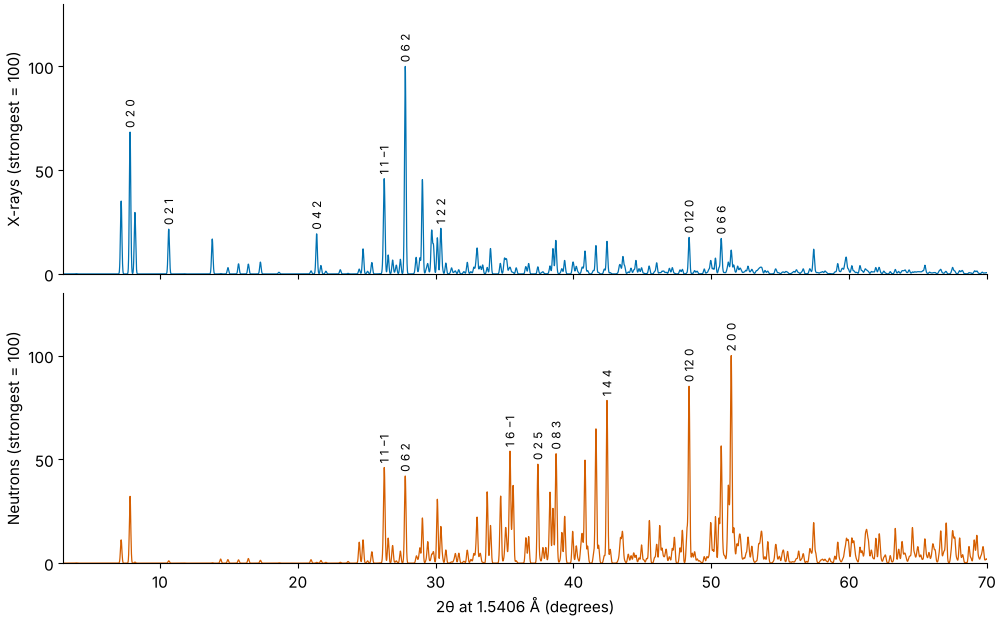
The calculated powder pattern of ordering F1-1 and ordering F1-10, added by their weights as separate crystallites, for X-rays (top) and neutrons (bottom). Lines are given a full width of 0.12°, and some strong peaks are labelled, in the conventional cell of ordering F1-1, by the reflection that adds the most at their top.

## Ordering F1-1

DFT's static cell, in P2_1, has a = 3.534, b = 22.392 and c = 12.176 Å, with α = 90.0°, β = 91.4° and γ = 90.0°. The thermal strain comes from the learned potential's phonons in twelve strained cells. To first order it is the elastic compliance times Σ E·γ/V, where E is a mode's energy with its zero-point part, γ its Grüneisen tensor and V the volume. At 300 K that gives 0.46%, 0.72% and 0.93% along a, b and c. The cell then has a = 3.550, b = 22.552 and c = 12.290 Å, with α = 90.0°, β = 91.2° and γ = 90.0°, which is 2.1% larger in volume. The fractional coordinates are left as DFT's.

### Thermal motion

An atom of mass m has U = Σ E·e·e*/(m·ω²), averaged over the mesh's wave vectors and summed over the branches, where E is a mode's energy with its zero-point part and e the atom's part of its eigenvector. These come from the learned potential's harmonic phonons, on a mesh of 18×6×2. A finite mesh misses a little of the longest waves' motion. At 300 K the distinct sites have the following, in Å², with B = 8π²U for the mean.

| Element and Wyckoff letter | x | y | z | Least U | Middle | Greatest | Mean U | B |
| --- | --- | --- | --- | --- | --- | --- | --- | --- |
| F a | 0.0010 | 0.5296 | 0.3131 | 0.0138 | 0.0150 | 0.0165 | 0.0151 | 1.19 |
| F a | 0.1042 | 0.5289 | 0.6792 | 0.0130 | 0.0160 | 0.0363 | 0.0218 | 1.72 |
| F a | 0.9868 | 0.6834 | 0.3792 | 0.0103 | 0.0125 | 0.0134 | 0.0121 | 0.95 |
| F a | 0.9896 | 0.8701 | 0.6339 | 0.0091 | 0.0115 | 0.0279 | 0.0162 | 1.28 |
| F a | 0.4887 | 0.8302 | 0.8100 | 0.0114 | 0.0128 | 0.0135 | 0.0126 | 0.99 |
| F a | 0.0076 | 0.6743 | 0.6194 | 0.0092 | 0.0125 | 0.0426 | 0.0214 | 1.69 |
| F a | 0.4799 | 0.9605 | 0.5147 | 0.0081 | 0.0112 | 0.0245 | 0.0146 | 1.15 |
| F a | 0.9946 | 0.8660 | 0.1824 | 0.0127 | 0.0143 | 0.0344 | 0.0205 | 1.62 |
| F a | 0.4873 | 0.7089 | 0.8159 | 0.0102 | 0.0121 | 0.0167 | 0.0130 | 1.03 |
| F a | 0.9551 | 0.6604 | 0.0940 | 0.0110 | 0.0117 | 0.0305 | 0.0177 | 1.40 |
| F a | 0.4841 | 0.7734 | 0.3984 | 0.0094 | 0.0099 | 0.0106 | 0.0099 | 0.78 |
| F a | 0.9688 | 0.7635 | 0.9618 | 0.0101 | 0.0132 | 0.0191 | 0.0142 | 1.12 |
| F a | 0.4686 | 0.7556 | 0.1715 | 0.0093 | 0.0107 | 0.0283 | 0.0161 | 1.27 |
| F a | 0.9897 | 0.9501 | 0.9444 | 0.0167 | 0.0228 | 0.0298 | 0.0231 | 1.83 |
| F a | 0.1754 | 0.6072 | 0.9081 | 0.0144 | 0.0268 | 0.0766 | 0.0393 | 3.10 |
| F a | 0.4919 | 0.7711 | 0.6170 | 0.0088 | 0.0102 | 0.0270 | 0.0153 | 1.21 |
| F a | 0.5196 | 0.5877 | 0.4985 | 0.0079 | 0.0117 | 0.0326 | 0.0174 | 1.37 |
| F a | 0.9757 | 0.8606 | 0.4028 | 0.0095 | 0.0105 | 0.0151 | 0.0117 | 0.93 |
| K a | 0.6174 | 0.6057 | 0.7458 | 0.0139 | 0.0161 | 0.0374 | 0.0225 | 1.77 |
| Ca a | 0.4536 | 0.7011 | 0.0006 | 0.0076 | 0.0081 | 0.0170 | 0.0109 | 0.86 |
| Ca a | 0.9869 | 0.7729 | 0.7551 | 0.0071 | 0.0107 | 0.0145 | 0.0108 | 0.85 |
| Ca a | 0.9762 | 0.7782 | 0.2827 | 0.0065 | 0.0089 | 0.0114 | 0.0090 | 0.71 |
| Ca a | 0.4831 | 0.8573 | 0.5175 | 0.0066 | 0.0076 | 0.0095 | 0.0079 | 0.62 |
| Ca a | 0.0202 | 0.5232 | 0.4915 | 0.0071 | 0.0111 | 0.0127 | 0.0103 | 0.81 |
| Ca a | 0.4963 | 0.6901 | 0.5073 | 0.0071 | 0.0075 | 0.0094 | 0.0080 | 0.63 |
| Rb a | 0.4947 | 0.9449 | 0.7607 | 0.0115 | 0.0146 | 0.0166 | 0.0142 | 1.12 |
| Rb a | 0.4802 | 0.8600 | 0.0169 | 0.0131 | 0.0173 | 0.0198 | 0.0167 | 1.32 |
| Rb a | 0.4820 | 0.6146 | 0.2453 | 0.0114 | 0.0131 | 0.0196 | 0.0147 | 1.16 |
| Au a | 0.0910 | 0.5275 | 0.9779 | 0.0146 | 0.0201 | 0.0345 | 0.0231 | 1.82 |
| Au a | 0.9445 | 0.9492 | 0.2440 | 0.0121 | 0.0138 | 0.0325 | 0.0195 | 1.54 |

| T (K) | Mean U of F | Mean U of K | Mean U of Ca | Mean U of Rb | Mean U of Au |
| --- | --- | --- | --- | --- | --- |
| 0 | 0.0045 | 0.0039 | 0.0024 | 0.0024 | 0.0019 |
| 100 | 0.0073 | 0.0083 | 0.0039 | 0.0055 | 0.0073 |
| 200 | 0.0121 | 0.0153 | 0.0066 | 0.0103 | 0.0142 |
| 300 | 0.0173 | 0.0225 | 0.0095 | 0.0152 | 0.0213 |
| 400 | 0.0227 | 0.0298 | 0.0124 | 0.0202 | 0.0283 |
| 600 | 0.0336 | 0.0444 | 0.0184 | 0.0302 | 0.0425 |
| 900 | 0.0502 | 0.0665 | 0.0275 | 0.0453 | 0.0636 |

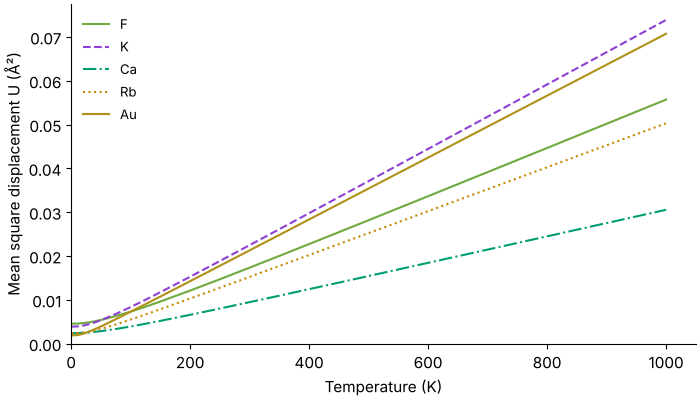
The harmonic mean square displacement along one direction in ordering F1-1, averaged over directions and over each element's atoms. What remains at 0 K is zero-point motion.

### The strongest X-ray line, worked through

For 0 6 2, d = 3.2062 Å, so 2θ = 27.80° and sin θ/λ = 0.1559 per Å. Each element's sum is over its atoms in the calculated cell of 60, and holds their phases and thermal factors.

| Element | f (electrons) | Sum, real part | Imaginary part |
| --- | --- | --- | --- |
| F | 7.46 | −5.413 | −9.913 |
| K | 15.06 | 1.284 | 1.444 |
| Ca | 15.55 | 6.339 | 9.444 |
| Rb | 31.40 | 2.692 | 5.071 |
| Au | 70.91 | 1.596 | 3.434 |

Adding f times each sum gives |F| = 568.4 electrons. The line's strength is |F|² times the number of equivalent reflections, 4, times the Lorentz and polarisation factor (1 + cos²2θ)/(sin²θ·cos θ) = 31.8. Neutrons have the same form without the factor 1 + cos²2θ.

### Lines

From 2θ = 3.1° to 70°, 328 distinct reflections reach 1% of the strongest for X-rays or for neutrons. These are the 150 strongest. Reflections that overlap are listed apart.

| h k l | d (Å) | 2θ (°) | Equivalents | X-ray F (electrons) | X-ray strength (strongest = 100) | Neutron F (fm) | Neutron strength (strongest = 100) |
| --- | --- | --- | --- | --- | --- | --- | --- |
| 0 0 1 | 12.2868 | 7.19 | 2 | 118.4 | 34.5 | 12.7 | 10.2 |
| 0 2 0 | 11.2761 | 7.83 | 2 | 181.5 | 68.2 | 23.5 | 29.1 |
| 0 1 1 | 10.7894 | 8.19 | 4 | 86.0 | 28.0 | 2.2 | 0.5 |
| 0 2 1 | 8.3078 | 10.64 | 4 | 98.0 | 21.5 | 4.1 | 1.0 |
| 0 3 1 | 6.4124 | 13.80 | 4 | 112.8 | 16.8 | 2.4 | 0.2 |
| 0 4 0 | 5.6381 | 15.71 | 2 | 100.8 | 5.1 | 10.5 | 1.5 |
| 0 2 2 | 5.3947 | 16.42 | 4 | 73.3 | 5.0 | 9.3 | 2.1 |
| 0 4 1 | 5.1243 | 17.29 | 4 | 81.5 | 5.5 | 7.7 | 1.3 |
| 0 4 2 | 4.1539 | 21.37 | 4 | 192.7 | 20.0 | 4.8 | 0.3 |
| 0 5 2 | 3.6358 | 24.46 | 4 | 76.5 | 2.4 | 29.0 | 9.4 |
| 0 3 3 | 3.5965 | 24.74 | 4 | 141.9 | 8.0 | 26.5 | 7.8 |
| 0 6 1 | 3.5943 | 24.75 | 4 | 101.2 | 4.1 | 15.4 | 2.6 |
| 1 1 0 | 3.5059 | 25.38 | 4 | 121.9 | 5.6 | 22.3 | 5.2 |
| 1 0 1 | 3.3904 | 26.26 | 2 | 127.8 | 2.9 | 32.5 | 5.2 |
| 1 1 −1 | 3.3902 | 26.27 | 4 | 298.5 | 31.1 | 47.1 | 21.7 |
| 1 2 0 | 3.3853 | 26.30 | 4 | 224.6 | 17.6 | 46.2 | 20.9 |
| 1 1 1 | 3.3528 | 26.56 | 4 | 166.5 | 9.4 | 34.3 | 11.3 |
| 0 4 3 | 3.3136 | 26.88 | 4 | 144.0 | 6.9 | 29.3 | 8.0 |
| 1 2 −1 | 3.2808 | 27.16 | 4 | 117.6 | 4.5 | 10.7 | 1.1 |
| 1 2 1 | 3.2468 | 27.45 | 4 | 149.6 | 7.1 | 24.6 | 5.5 |
| 0 6 2 | 3.2062 | 27.80 | 4 | 568.4 | 100.0 | 66.0 | 38.3 |
| 1 3 −1 | 3.1199 | 28.59 | 4 | 159.0 | 7.4 | 11.0 | 1.0 |
| 1 3 1 | 3.0906 | 28.86 | 4 | 160.8 | 7.4 | 28.3 | 6.5 |
| 0 0 4 | 3.0717 | 29.05 | 2 | 545.4 | 41.9 | 68.8 | 19.2 |
| 0 5 3 | 3.0321 | 29.43 | 4 | 135.5 | 5.0 | 35.4 | 9.9 |
| 1 4 0 | 3.0035 | 29.72 | 4 | 267.3 | 19.2 | 19.6 | 3.0 |
| 1 2 −2 | 2.9908 | 29.85 | 4 | 235.1 | 14.7 | 26.6 | 5.4 |
| 0 2 4 | 2.9637 | 30.13 | 4 | 258.3 | 17.4 | 61.5 | 28.6 |
| 1 2 2 | 2.9398 | 30.38 | 4 | 286.4 | 21.0 | 45.2 | 15.2 |
| 1 4 1 | 2.9055 | 30.75 | 4 | 143.0 | 5.1 | 27.6 | 5.5 |
| 0 3 4 | 2.8435 | 31.44 | 4 | 80.0 | 1.5 | 24.5 | 4.2 |
| 0 6 3 | 2.7693 | 32.30 | 4 | 162.2 | 5.9 | 30.5 | 6.2 |
| 1 5 −1 | 2.7298 | 32.78 | 4 | 117.0 | 3.0 | 25.2 | 4.1 |
| 1 0 −3 | 2.7109 | 33.02 | 2 | 149.0 | 2.4 | 76.9 | 18.9 |
| 1 5 1 | 2.7102 | 33.03 | 4 | 210.9 | 9.5 | 22.0 | 3.1 |
| 1 4 2 | 2.6793 | 33.42 | 4 | 140.6 | 4.1 | 7.3 | 0.3 |
| 1 0 3 | 2.6543 | 33.74 | 2 | 176.5 | 3.2 | 102.5 | 32.1 |
| 1 1 3 | 2.6361 | 33.98 | 4 | 237.0 | 11.3 | 52.5 | 16.6 |
| 1 2 3 | 2.5837 | 34.69 | 4 | 151.6 | 4.4 | 37.7 | 8.3 |
| 1 6 0 | 2.5805 | 34.74 | 4 | 62.2 | 0.7 | 63.2 | 23.1 |
| 0 8 2 | 2.5622 | 34.99 | 4 | 180.5 | 6.1 | 7.9 | 0.4 |
| 1 5 −2 | 2.5558 | 35.08 | 4 | 133.6 | 3.3 | 49.6 | 14.0 |
| 1 3 −3 | 2.5501 | 35.16 | 4 | 188.2 | 6.6 | 33.5 | 6.4 |
| 0 5 4 | 2.5389 | 35.32 | 4 | 104.3 | 2.0 | 31.1 | 5.4 |
| 1 6 −1 | 2.5333 | 35.40 | 4 | 40.9 | 0.3 | 91.5 | 46.9 |
| 1 5 2 | 2.5238 | 35.54 | 4 | 54.3 | 0.5 | 40.3 | 9.0 |
| 1 6 1 | 2.5176 | 35.63 | 4 | 55.8 | 0.6 | 77.0 | 32.8 |
| 0 0 5 | 2.4574 | 36.54 | 2 | 163.8 | 2.3 | 42.0 | 4.7 |
| 0 9 1 | 2.4553 | 36.57 | 4 | 83.4 | 1.2 | 35.2 | 6.5 |
| 1 4 −3 | 2.4431 | 36.76 | 4 | 131.6 | 2.9 | 47.8 | 12.0 |
| 0 2 5 | 2.4010 | 37.43 | 4 | 75.6 | 0.9 | 93.4 | 44.1 |
| 0 6 4 | 2.3785 | 37.79 | 4 | 82.5 | 1.1 | 38.4 | 7.3 |
| 1 6 2 | 2.3661 | 38.00 | 4 | 25.0 | 0.1 | 37.7 | 7.0 |
| 1 7 −1 | 2.3480 | 38.30 | 4 | 157.1 | 3.8 | 63.0 | 19.2 |
| 1 0 −4 | 2.3475 | 38.31 | 2 | 67.2 | 0.3 | 79.0 | 15.1 |
| 1 7 1 | 2.3355 | 38.52 | 4 | 241.6 | 8.9 | 54.9 | 14.5 |
| 1 1 −4 | 2.3349 | 38.53 | 4 | 70.1 | 0.8 | 45.1 | 9.8 |
| 1 5 −3 | 2.3235 | 38.72 | 4 | 292.9 | 13.0 | 58.3 | 16.2 |
| 0 8 3 | 2.3221 | 38.75 | 4 | 176.9 | 4.7 | 76.1 | 27.5 |
| 0 9 2 | 2.3202 | 38.78 | 4 | 36.7 | 0.2 | 50.4 | 12.1 |
| 1 0 4 | 2.2985 | 39.16 | 2 | 10.2 | 0.0 | 50.6 | 6.0 |
| 1 2 −4 | 2.2982 | 39.17 | 4 | 136.7 | 2.7 | 43.5 | 8.8 |
| 1 5 3 | 2.2876 | 39.36 | 4 | 180.2 | 4.7 | 46.5 | 10.0 |
| 1 1 4 | 2.2866 | 39.37 | 4 | 122.1 | 2.2 | 50.7 | 11.9 |
| 0 10 0 | 2.2552 | 39.94 | 2 | 208.0 | 3.0 | 77.1 | 13.4 |
| 1 3 −4 | 2.2408 | 40.21 | 4 | 167.6 | 3.9 | 43.2 | 8.3 |
| 0 7 4 | 2.2232 | 40.55 | 4 | 51.8 | 0.4 | 39.9 | 7.0 |
| 0 10 1 | 2.2182 | 40.64 | 4 | 151.5 | 3.1 | 51.0 | 11.3 |
| 1 8 0 | 2.2074 | 40.85 | 4 | 288.1 | 11.1 | 104.1 | 46.8 |
| 1 3 4 | 2.1980 | 41.03 | 4 | 109.4 | 1.6 | 40.3 | 7.0 |
| 1 4 −4 | 2.1671 | 41.64 | 4 | 299.3 | 11.5 | 122.2 | 62.4 |
| 0 5 5 | 2.1579 | 41.83 | 4 | 78.7 | 0.8 | 45.7 | 8.6 |
| 1 4 4 | 2.1284 | 42.44 | 4 | 365.2 | 16.4 | 136.7 | 75.4 |
| 0 10 2 | 2.1171 | 42.67 | 4 | 75.4 | 0.7 | 39.9 | 6.4 |
| 1 5 −4 | 2.0823 | 43.42 | 4 | 154.7 | 2.8 | 50.2 | 9.8 |
| 0 8 4 | 2.0769 | 43.54 | 4 | 99.9 | 1.2 | 53.7 | 11.1 |
| 1 7 −3 | 2.0743 | 43.60 | 4 | 267.4 | 8.3 | 41.1 | 6.5 |
| 0 6 5 | 2.0568 | 43.99 | 4 | 93.3 | 1.0 | 33.2 | 4.2 |
| 1 1 −5 | 2.0325 | 44.54 | 4 | 257.6 | 7.3 | 32.5 | 3.9 |
| 1 9 1 | 2.0152 | 44.95 | 4 | 151.9 | 2.5 | 44.9 | 7.4 |
| 1 6 −4 | 1.9911 | 45.52 | 4 | 124.0 | 1.6 | 70.3 | 17.6 |
| 1 2 5 | 1.9697 | 46.04 | 4 | 151.1 | 2.3 | 34.2 | 4.1 |
| 1 3 −5 | 1.9695 | 46.05 | 4 | 184.1 | 3.5 | 37.9 | 5.0 |
| 1 6 4 | 1.9609 | 46.26 | 4 | 65.4 | 0.4 | 68.9 | 16.5 |
| 1 8 −3 | 1.9540 | 46.43 | 4 | 108.5 | 1.2 | 39.6 | 5.4 |
| 0 9 4 | 1.9417 | 46.75 | 4 | 84.4 | 0.7 | 40.6 | 5.6 |
| 0 4 6 | 1.9248 | 47.18 | 4 | 178.2 | 3.1 | 41.9 | 5.9 |
| 1 4 −5 | 1.9190 | 47.33 | 4 | 59.8 | 0.3 | 61.2 | 12.5 |
| 1 10 0 | 1.9034 | 47.74 | 4 | 135.3 | 1.7 | 41.5 | 5.7 |
| 1 7 −4 | 1.8973 | 47.91 | 4 | 159.2 | 2.4 | 68.7 | 15.5 |
| 1 4 5 | 1.8853 | 48.23 | 4 | 60.2 | 0.3 | 59.3 | 11.4 |
| 1 10 −1 | 1.8843 | 48.26 | 4 | 46.0 | 0.2 | 36.5 | 4.3 |
| 0 12 0 | 1.8794 | 48.39 | 2 | 605.4 | 16.8 | 214.3 | 73.9 |
| 1 7 4 | 1.8711 | 48.62 | 4 | 60.3 | 0.3 | 37.6 | 4.5 |
| 0 5 6 | 1.8646 | 48.80 | 4 | 138.2 | 1.7 | 41.1 | 5.3 |
| 1 10 −2 | 1.8241 | 49.96 | 4 | 261.5 | 5.8 | 74.9 | 17.1 |
| 0 10 4 | 1.8179 | 50.14 | 4 | 183.1 | 2.8 | 45.2 | 6.2 |
| 1 10 2 | 1.8123 | 50.31 | 4 | 297.7 | 7.4 | 81.0 | 19.8 |
| 1 8 −4 | 1.8039 | 50.56 | 4 | 186.2 | 2.9 | 82.2 | 20.2 |
| 0 6 6 | 1.7982 | 50.73 | 4 | 469.8 | 18.1 | 136.6 | 55.5 |
| 1 8 4 | 1.7814 | 51.24 | 4 | 263.7 | 5.6 | 108.2 | 34.2 |
| 2 0 0 | 1.7745 | 51.45 | 2 | 539.3 | 11.6 | 262.4 | 100.0 |
| 2 1 0 | 1.7691 | 51.63 | 4 | 198.9 | 3.1 | 55.7 | 9.0 |
| 1 2 −6 | 1.7682 | 51.65 | 4 | 146.9 | 1.7 | 53.9 | 8.4 |
| 2 0 −1 | 1.7616 | 51.86 | 2 | 113.1 | 0.5 | 70.8 | 7.2 |
| 0 0 7 | 1.7553 | 52.06 | 2 | 32.0 | 0.0 | 58.0 | 4.8 |
| 2 2 0 | 1.7529 | 52.14 | 4 | 84.1 | 0.5 | 51.7 | 7.6 |
| 1 2 6 | 1.7366 | 52.66 | 4 | 226.3 | 3.9 | 63.9 | 11.4 |
| 0 7 6 | 1.7282 | 52.94 | 4 | 134.0 | 1.3 | 45.8 | 5.8 |
| 1 9 −4 | 1.7132 | 53.44 | 4 | 140.4 | 1.4 | 51.1 | 7.1 |
| 0 12 3 | 1.7081 | 53.61 | 4 | 123.4 | 1.1 | 49.5 | 6.7 |
| 1 4 −6 | 1.7064 | 53.67 | 4 | 137.6 | 1.4 | 49.3 | 6.6 |
| 1 9 4 | 1.6938 | 54.10 | 4 | 116.6 | 1.0 | 57.5 | 8.8 |
| 1 4 6 | 1.6779 | 54.66 | 4 | 164.5 | 1.9 | 46.8 | 5.8 |
| 0 4 7 | 1.6759 | 54.73 | 4 | 114.7 | 0.9 | 40.6 | 4.3 |
| 1 8 −5 | 1.6531 | 55.55 | 4 | 11.6 | 0.0 | 42.5 | 4.6 |
| 1 8 5 | 1.6314 | 56.35 | 4 | 68.7 | 0.3 | 44.3 | 4.9 |
| 0 12 4 | 1.6031 | 57.44 | 4 | 404.0 | 10.1 | 74.5 | 13.5 |
| 2 5 −2 | 1.6027 | 57.45 | 4 | 191.8 | 2.3 | 45.3 | 5.0 |
| 2 6 −2 | 1.5600 | 59.18 | 4 | 297.9 | 5.1 | 63.4 | 9.3 |
| 1 13 −1 | 1.5480 | 59.68 | 4 | 222.4 | 2.8 | 46.7 | 5.0 |
| 2 6 2 | 1.5453 | 59.80 | 4 | 321.3 | 5.8 | 44.7 | 4.6 |
| 0 7 7 | 1.5413 | 59.97 | 4 | 170.9 | 1.6 | 54.2 | 6.7 |
| 0 0 8 | 1.5359 | 60.20 | 2 | 346.2 | 3.3 | 83.8 | 7.9 |
| 0 1 8 | 1.5323 | 60.36 | 4 | 148.9 | 1.2 | 55.6 | 7.0 |
| 2 0 4 | 1.5225 | 60.79 | 2 | 349.5 | 3.3 | 72.6 | 5.9 |
| 1 10 −5 | 1.5132 | 61.20 | 4 | 41.0 | 0.1 | 50.3 | 5.6 |
| 1 8 −6 | 1.5113 | 61.29 | 4 | 156.2 | 1.3 | 74.0 | 12.1 |
| 2 2 4 | 1.5089 | 61.40 | 4 | 144.8 | 1.1 | 62.9 | 8.7 |
| 1 4 7 | 1.5037 | 61.63 | 4 | 128.8 | 0.9 | 44.1 | 4.3 |
| 1 5 −7 | 1.4969 | 61.94 | 4 | 235.7 | 2.9 | 53.7 | 6.3 |
| 1 10 5 | 1.4965 | 61.96 | 4 | 67.5 | 0.2 | 50.9 | 5.6 |
| 1 8 6 | 1.4914 | 62.19 | 4 | 194.9 | 2.0 | 70.8 | 10.8 |
| 1 14 0 | 1.4668 | 63.36 | 4 | 201.5 | 2.0 | 79.9 | 13.4 |
| 1 9 −6 | 1.4567 | 63.85 | 4 | 161.7 | 1.3 | 68.3 | 9.7 |
| 2 2 −5 | 1.4415 | 64.60 | 4 | 120.4 | 0.7 | 87.1 | 15.5 |
| 2 6 −4 | 1.4337 | 65.00 | 4 | 130.0 | 0.8 | 59.0 | 7.0 |
| 1 14 2 | 1.4239 | 65.50 | 4 | 169.0 | 1.3 | 48.2 | 4.7 |
| 2 2 5 | 1.4131 | 66.07 | 4 | 84.5 | 0.3 | 60.4 | 7.2 |
| 1 10 −6 | 1.4022 | 66.65 | 4 | 167.0 | 1.2 | 57.3 | 6.4 |
| 2 8 3 | 1.4018 | 66.67 | 4 | 143.8 | 0.9 | 64.2 | 8.1 |
| 2 10 0 | 1.3946 | 67.06 | 4 | 135.5 | 0.8 | 90.6 | 15.9 |
| 1 10 6 | 1.3863 | 67.51 | 4 | 228.2 | 2.3 | 69.9 | 9.4 |
| 2 10 1 | 1.3831 | 67.69 | 4 | 102.9 | 0.5 | 50.1 | 4.8 |
| 1 14 3 | 1.3771 | 68.02 | 4 | 127.2 | 0.7 | 67.4 | 8.6 |
| 0 0 9 | 1.3652 | 68.70 | 2 | 18.5 | 0.0 | 69.6 | 4.5 |
| 2 8 −4 | 1.3589 | 69.06 | 4 | 129.4 | 0.7 | 59.7 | 6.6 |
| 2 5 5 | 1.3582 | 69.10 | 4 | 19.8 | 0.0 | 49.9 | 4.6 |
| 0 2 9 | 1.3553 | 69.27 | 4 | 94.7 | 0.4 | 56.0 | 5.8 |
| 0 14 5 | 1.3472 | 69.75 | 4 | 33.1 | 0.0 | 55.8 | 5.7 |

## Ordering F1-10

DFT's static cell, in P1, has a = 3.536, b = 12.183 and c = 22.401 Å, with α = 89.8°, β = 89.9° and γ = 88.5°. The thermal strain comes from the learned potential's phonons in twelve strained cells. To first order it is the elastic compliance times Σ E·γ/V, where E is a mode's energy with its zero-point part, γ its Grüneisen tensor and V the volume. At 300 K that gives 0.58%, 0.87% and 0.66% along a, b and c. The cell then has a = 3.557, b = 12.290 and c = 22.549 Å, with α = 89.8°, β = 89.9° and γ = 88.5°, which is 2.1% larger in volume. The fractional coordinates are left as DFT's.

### Thermal motion

An atom of mass m has U = Σ E·e·e*/(m·ω²), averaged over the mesh's wave vectors and summed over the branches, where E is a mode's energy with its zero-point part and e the atom's part of its eigenvector. These come from the learned potential's harmonic phonons, on a mesh of 18×6×2. A finite mesh misses a little of the longest waves' motion. At 300 K the distinct sites have the following, in Å², with B = 8π²U for the mean.

| Element and Wyckoff letter | x | y | z | Least U | Middle | Greatest | Mean U | B |
| --- | --- | --- | --- | --- | --- | --- | --- | --- |
| F a | 0.2457 | 0.4578 | 0.5295 | 0.0137 | 0.0150 | 0.0164 | 0.0151 | 1.19 |
| F a | 0.3522 | 0.0919 | 0.5301 | 0.0130 | 0.0161 | 0.0362 | 0.0218 | 1.72 |
| F a | 0.2308 | 0.3917 | 0.6826 | 0.0104 | 0.0124 | 0.0135 | 0.0121 | 0.95 |
| F a | 0.2324 | 0.1345 | 0.8698 | 0.0093 | 0.0116 | 0.0258 | 0.0156 | 1.23 |
| F a | 0.7322 | 0.9611 | 0.8327 | 0.0115 | 0.0127 | 0.0134 | 0.0125 | 0.99 |
| F a | 0.2543 | 0.1519 | 0.6732 | 0.0093 | 0.0125 | 0.0450 | 0.0222 | 1.76 |
| F a | 0.7212 | 0.2490 | 0.9586 | 0.0081 | 0.0114 | 0.0251 | 0.0149 | 1.17 |
| F a | 0.2341 | 0.5882 | 0.8645 | 0.0132 | 0.0151 | 0.0355 | 0.0212 | 1.68 |
| F a | 0.7302 | 0.9535 | 0.7107 | 0.0100 | 0.0123 | 0.0168 | 0.0130 | 1.03 |
| F a | 0.1979 | 0.6763 | 0.6620 | 0.0110 | 0.0117 | 0.0313 | 0.0180 | 1.42 |
| F a | 0.7272 | 0.3712 | 0.7723 | 0.0094 | 0.0100 | 0.0106 | 0.0100 | 0.79 |
| F a | 0.2111 | 0.8081 | 0.7656 | 0.0102 | 0.0133 | 0.0189 | 0.0141 | 1.12 |
| F a | 0.7102 | 0.5984 | 0.7558 | 0.0092 | 0.0107 | 0.0310 | 0.0170 | 1.34 |
| F a | 0.2280 | 0.8441 | 0.9489 | 0.0168 | 0.0232 | 0.0328 | 0.0243 | 1.92 |
| F a | 0.4257 | 0.8615 | 0.6087 | 0.0143 | 0.0267 | 0.0740 | 0.0383 | 3.03 |
| F a | 0.7366 | 0.1522 | 0.7703 | 0.0088 | 0.0101 | 0.0281 | 0.0157 | 1.24 |
| F a | 0.7644 | 0.2733 | 0.5870 | 0.0080 | 0.0118 | 0.0333 | 0.0177 | 1.40 |
| F a | 0.2178 | 0.3656 | 0.8590 | 0.0096 | 0.0105 | 0.0146 | 0.0115 | 0.91 |
| F a | 0.1072 | 0.4388 | 0.0231 | 0.0136 | 0.0161 | 0.0419 | 0.0238 | 1.88 |
| F a | 0.2410 | 0.0739 | 0.0228 | 0.0140 | 0.0150 | 0.0173 | 0.0154 | 1.22 |
| F a | 0.2316 | 0.3855 | 0.1712 | 0.0095 | 0.0129 | 0.0646 | 0.0290 | 2.29 |
| F a | 0.2700 | 0.1754 | 0.3605 | 0.0095 | 0.0106 | 0.0153 | 0.0118 | 0.93 |
| F a | 0.2501 | 0.9549 | 0.3679 | 0.0129 | 0.0145 | 0.0338 | 0.0204 | 1.61 |
| F a | 0.2564 | 0.1472 | 0.1830 | 0.0106 | 0.0127 | 0.0137 | 0.0123 | 0.97 |
| F a | 0.7655 | 0.2871 | 0.4598 | 0.0082 | 0.0112 | 0.0236 | 0.0144 | 1.13 |
| F a | 0.7601 | 0.5820 | 0.3311 | 0.0118 | 0.0127 | 0.0138 | 0.0128 | 1.01 |
| F a | 0.7784 | 0.9421 | 0.2611 | 0.0090 | 0.0108 | 0.0273 | 0.0157 | 1.24 |
| F a | 0.2943 | 0.8736 | 0.1667 | 0.0104 | 0.0116 | 0.0357 | 0.0192 | 1.52 |
| F a | 0.7515 | 0.3894 | 0.2693 | 0.0092 | 0.0107 | 0.0329 | 0.0176 | 1.39 |
| F a | 0.2822 | 0.7336 | 0.2665 | 0.0100 | 0.0126 | 0.0194 | 0.0140 | 1.10 |
| F a | 0.7739 | 0.5914 | 0.2095 | 0.0102 | 0.0127 | 0.0197 | 0.0142 | 1.12 |
| F a | 0.2557 | 0.7140 | 0.4522 | 0.0166 | 0.0225 | 0.0302 | 0.0231 | 1.82 |
| F a | 0.0177 | 0.7047 | 0.1065 | 0.0152 | 0.0254 | 0.0727 | 0.0378 | 2.98 |
| F a | 0.7603 | 0.1704 | 0.2731 | 0.0095 | 0.0100 | 0.0106 | 0.0100 | 0.79 |
| F a | 0.7219 | 0.2565 | 0.0858 | 0.0081 | 0.0127 | 0.0303 | 0.0170 | 1.34 |
| F a | 0.2555 | 0.4065 | 0.3686 | 0.0092 | 0.0116 | 0.0265 | 0.0158 | 1.25 |
| K a | 0.7350 | 0.0162 | 0.9412 | 0.0121 | 0.0160 | 0.0186 | 0.0156 | 1.23 |
| K a | 0.8647 | 0.0237 | 0.6069 | 0.0143 | 0.0157 | 0.0360 | 0.0220 | 1.73 |
| Ca a | 0.6956 | 0.7690 | 0.7029 | 0.0076 | 0.0080 | 0.0164 | 0.0106 | 0.84 |
| Ca a | 0.2302 | 0.0137 | 0.7747 | 0.0071 | 0.0103 | 0.0151 | 0.0108 | 0.85 |
| Ca a | 0.2183 | 0.4873 | 0.7768 | 0.0065 | 0.0091 | 0.0117 | 0.0091 | 0.72 |
| Ca a | 0.7257 | 0.2509 | 0.8559 | 0.0066 | 0.0075 | 0.0095 | 0.0079 | 0.62 |
| Ca a | 0.2653 | 0.2794 | 0.5227 | 0.0071 | 0.0112 | 0.0126 | 0.0103 | 0.82 |
| Ca a | 0.7415 | 0.2630 | 0.6892 | 0.0071 | 0.0076 | 0.0095 | 0.0081 | 0.64 |
| Ca a | 0.7962 | 0.7777 | 0.2053 | 0.0075 | 0.0079 | 0.0143 | 0.0099 | 0.78 |
| Ca a | 0.2693 | 0.0541 | 0.2787 | 0.0065 | 0.0090 | 0.0120 | 0.0091 | 0.72 |
| Ca a | 0.2632 | 0.5283 | 0.2742 | 0.0074 | 0.0104 | 0.0163 | 0.0114 | 0.90 |
| Ca a | 0.7623 | 0.2897 | 0.3561 | 0.0067 | 0.0078 | 0.0095 | 0.0080 | 0.63 |
| Ca a | 0.2216 | 0.2527 | 0.0213 | 0.0071 | 0.0121 | 0.0128 | 0.0107 | 0.84 |
| Ca a | 0.7444 | 0.2761 | 0.1886 | 0.0073 | 0.0080 | 0.0097 | 0.0083 | 0.66 |
| Rb a | 0.7183 | 0.7548 | 0.8627 | 0.0135 | 0.0179 | 0.0205 | 0.0173 | 1.37 |
| Rb a | 0.7257 | 0.5266 | 0.6141 | 0.0115 | 0.0132 | 0.0197 | 0.0148 | 1.17 |
| Rb a | 0.7504 | 0.5307 | 0.4451 | 0.0114 | 0.0147 | 0.0169 | 0.0143 | 1.13 |
| Rb a | 0.7659 | 0.7890 | 0.3630 | 0.0130 | 0.0169 | 0.0193 | 0.0164 | 1.30 |
| Rb a | 0.7619 | 0.0146 | 0.1115 | 0.0113 | 0.0133 | 0.0203 | 0.0150 | 1.18 |
| Rb a | 0.5908 | 0.5280 | 0.1010 | 0.0146 | 0.0171 | 0.0446 | 0.0254 | 2.01 |
| Au a | 0.3389 | 0.7916 | 0.5294 | 0.0146 | 0.0200 | 0.0337 | 0.0228 | 1.80 |
| Au a | 0.1696 | 0.5199 | 0.9455 | 0.0122 | 0.0141 | 0.0350 | 0.0205 | 1.62 |
| Au a | 0.3019 | 0.0165 | 0.4505 | 0.0121 | 0.0140 | 0.0318 | 0.0193 | 1.52 |
| Au a | 0.1264 | 0.7720 | 0.0271 | 0.0156 | 0.0199 | 0.0326 | 0.0227 | 1.79 |

| T (K) | Mean U of F | Mean U of K | Mean U of Ca | Mean U of Rb | Mean U of Au |
| --- | --- | --- | --- | --- | --- |
| 0 | 0.0046 | 0.0037 | 0.0024 | 0.0025 | 0.0019 |
| 100 | 0.0074 | 0.0071 | 0.0039 | 0.0061 | 0.0073 |
| 200 | 0.0124 | 0.0128 | 0.0066 | 0.0116 | 0.0143 |
| 300 | 0.0178 | 0.0188 | 0.0095 | 0.0172 | 0.0213 |
| 400 | 0.0233 | 0.0248 | 0.0125 | 0.0229 | 0.0284 |
| 600 | 0.0345 | 0.0370 | 0.0186 | 0.0342 | 0.0425 |
| 900 | 0.0514 | 0.0554 | 0.0277 | 0.0512 | 0.0638 |

### The strongest X-ray line, worked through

For 0 0 2, d = 11.2744 Å, so 2θ = 7.84° and sin θ/λ = 0.0443 per Å. Each element's sum is over its atoms in the calculated cell of 60, and holds their phases and thermal factors.

| Element | f (electrons) | Sum, real part | Imaginary part |
| --- | --- | --- | --- |
| F | 8.85 | −6.196 | −0.581 |
| K | 18.36 | 0.962 | 0.300 |
| Ca | 19.27 | −5.439 | −0.206 |
| Rb | 36.17 | 1.067 | 0.318 |
| Au | 78.15 | 3.454 | −0.520 |

Adding f times each sum gives |F| = 169.7 electrons. The line's strength is |F|² times the number of equivalent reflections, 2, times the Lorentz and polarisation factor (1 + cos²2θ)/(sin²θ·cos θ) = 425.5. Neutrons have the same form without the factor 1 + cos²2θ.

### Lines

From 2θ = 3.1° to 70°, 538 distinct reflections reach 1% of the strongest for X-rays or for neutrons. These are the 150 strongest. Reflections that overlap are listed apart.

| h k l | d (Å) | 2θ (°) | Equivalents | X-ray F (electrons) | X-ray strength (strongest = 100) | Neutron F (fm) | Neutron strength (strongest = 100) |
| --- | --- | --- | --- | --- | --- | --- | --- |
| 0 1 0 | 12.2855 | 7.19 | 2 | 117.8 | 57.3 | 12.8 | 11.6 |
| 0 0 2 | 11.2744 | 7.84 | 2 | 169.7 | 100.0 | 23.6 | 33.3 |
| 0 1 1 | 10.8038 | 8.18 | 2 | 96.1 | 29.4 | 1.1 | 0.1 |
| 0 1 −1 | 10.7726 | 8.20 | 2 | 99.3 | 31.2 | 1.9 | 0.2 |
| 0 1 2 | 8.3210 | 10.62 | 2 | 93.1 | 16.3 | 4.8 | 0.7 |
| 0 1 −2 | 8.2924 | 10.66 | 2 | 98.0 | 17.9 | 5.6 | 1.0 |
| 0 1 3 | 6.4214 | 13.78 | 2 | 109.4 | 13.3 | 1.9 | 0.1 |
| 0 1 −3 | 6.4017 | 13.82 | 2 | 111.9 | 13.8 | 2.7 | 0.1 |
| 0 1 4 | 5.1303 | 17.27 | 2 | 97.0 | 6.6 | 4.1 | 0.2 |
| 0 2 4 | 4.1605 | 21.34 | 2 | 188.6 | 16.1 | 3.6 | 0.1 |
| 0 2 −4 | 4.1462 | 21.41 | 2 | 162.0 | 11.8 | 7.2 | 0.4 |
| 0 3 0 | 4.0952 | 21.68 | 2 | 150.6 | 9.9 | 17.0 | 2.3 |
| 0 2 5 | 3.6412 | 24.43 | 2 | 96.9 | 3.2 | 30.9 | 6.0 |
| 0 2 −5 | 3.6293 | 24.51 | 2 | 58.0 | 1.1 | 29.1 | 5.3 |
| 0 3 3 | 3.6013 | 24.70 | 2 | 149.4 | 7.4 | 28.5 | 5.0 |
| 0 1 6 | 3.5972 | 24.73 | 2 | 144.4 | 6.9 | 20.5 | 2.6 |
| 0 3 −3 | 3.5909 | 24.77 | 2 | 136.9 | 6.2 | 26.2 | 4.2 |
| 1 0 1 | 3.5133 | 25.33 | 2 | 142.3 | 6.4 | 26.2 | 4.0 |
| 1 1 1 | 3.4011 | 26.18 | 2 | 260.7 | 20.0 | 39.5 | 8.6 |
| 1 1 −1 | 3.3982 | 26.20 | 2 | 279.7 | 23.0 | 41.6 | 9.6 |
| 1 0 2 | 3.3929 | 26.24 | 2 | 208.8 | 12.8 | 42.9 | 10.2 |
| 1 0 −2 | 3.3891 | 26.28 | 2 | 237.1 | 16.4 | 48.4 | 12.9 |
| −1 1 1 | 3.3542 | 26.55 | 2 | 156.0 | 7.0 | 35.3 | 6.7 |
| 0 3 4 | 3.3186 | 26.84 | 2 | 139.6 | 5.4 | 30.0 | 4.8 |
| 0 3 −4 | 3.3078 | 26.93 | 2 | 143.5 | 5.7 | 29.4 | 4.5 |
| 1 1 2 | 3.2920 | 27.06 | 2 | 155.6 | 6.7 | 18.1 | 1.7 |
| 1 −1 2 | 3.2494 | 27.43 | 2 | 140.3 | 5.3 | 21.7 | 2.4 |
| 1 0 3 | 3.2166 | 27.71 | 2 | 146.5 | 5.6 | 23.7 | 2.8 |
| 0 2 6 | 3.2107 | 27.76 | 2 | 568.7 | 84.2 | 65.8 | 21.5 |
| 0 2 −6 | 3.2008 | 27.85 | 2 | 568.0 | 83.4 | 65.2 | 20.9 |
| 1 1 −3 | 3.1238 | 28.55 | 2 | 157.8 | 6.1 | 8.7 | 0.4 |
| 1 −1 3 | 3.0932 | 28.84 | 2 | 157.8 | 6.0 | 29.0 | 3.9 |
| −1 1 3 | 3.0910 | 28.86 | 2 | 165.5 | 6.6 | 27.4 | 3.5 |
| 0 4 0 | 3.0714 | 29.05 | 2 | 554.7 | 72.7 | 68.6 | 21.4 |
| 0 3 5 | 3.0369 | 29.39 | 2 | 137.8 | 4.4 | 35.0 | 5.5 |
| 0 3 −5 | 3.0265 | 29.49 | 2 | 122.8 | 3.5 | 36.0 | 5.7 |
| 1 0 4 | 3.0101 | 29.65 | 2 | 251.3 | 14.3 | 21.5 | 2.0 |
| 1 0 −4 | 3.0047 | 29.71 | 2 | 278.9 | 17.5 | 24.4 | 2.6 |
| 1 2 2 | 3.0024 | 29.73 | 2 | 270.9 | 16.5 | 33.2 | 4.8 |
| 1 2 −2 | 2.9970 | 29.79 | 2 | 233.7 | 12.2 | 27.7 | 3.3 |
| 0 4 2 | 2.9660 | 30.11 | 2 | 242.6 | 12.9 | 60.1 | 15.4 |
| 0 4 −2 | 2.9608 | 30.16 | 2 | 277.7 | 16.8 | 60.4 | 15.5 |
| −1 2 2 | 2.9386 | 30.39 | 2 | 293.7 | 18.5 | 50.0 | 10.4 |
| 1 −2 2 | 2.9386 | 30.39 | 2 | 270.9 | 15.7 | 42.3 | 7.5 |
| −1 1 4 | 2.9055 | 30.75 | 2 | 152.9 | 4.9 | 34.9 | 5.0 |
| 0 3 −6 | 2.7641 | 32.36 | 2 | 178.4 | 6.0 | 33.4 | 4.1 |
| 1 2 4 | 2.7284 | 32.80 | 2 | 175.2 | 5.6 | 24.0 | 2.1 |
| 1 3 0 | 2.7194 | 32.91 | 2 | 161.9 | 4.7 | 73.0 | 19.2 |
| 1 −1 5 | 2.7123 | 33.00 | 2 | 230.0 | 9.5 | 25.3 | 2.3 |
| −1 1 5 | 2.7098 | 33.03 | 2 | 197.9 | 7.0 | 26.1 | 2.4 |
| 1 −3 0 | 2.6516 | 33.78 | 2 | 170.2 | 5.0 | 100.7 | 34.8 |
| −1 3 1 | 2.6337 | 34.01 | 2 | 264.8 | 11.8 | 55.0 | 10.2 |
| 1 −3 1 | 2.6332 | 34.02 | 2 | 251.3 | 10.6 | 52.2 | 9.2 |
| 1 0 6 | 2.5854 | 34.67 | 2 | 73.9 | 0.9 | 65.3 | 13.9 |
| −1 3 2 | 2.5816 | 34.72 | 2 | 177.1 | 5.0 | 43.3 | 6.1 |
| 1 −3 2 | 2.5807 | 34.73 | 2 | 153.2 | 3.8 | 41.7 | 5.7 |
| 1 0 −6 | 2.5803 | 34.74 | 2 | 60.2 | 0.6 | 66.1 | 14.2 |
| 1 2 5 | 2.5655 | 34.95 | 2 | 150.7 | 3.6 | 53.1 | 9.1 |
| 1 3 3 | 2.5603 | 35.02 | 2 | 198.2 | 6.2 | 38.2 | 4.7 |
| 0 2 −8 | 2.5584 | 35.05 | 2 | 193.9 | 5.9 | 6.5 | 0.1 |
| 1 2 −5 | 2.5571 | 35.06 | 2 | 146.1 | 3.4 | 53.2 | 9.1 |
| 1 1 6 | 2.5407 | 35.30 | 2 | 30.5 | 0.1 | 90.0 | 25.6 |
| 1 1 −6 | 2.5334 | 35.40 | 2 | 61.4 | 0.6 | 93.7 | 27.6 |
| 1 −1 6 | 2.5194 | 35.61 | 2 | 65.7 | 0.7 | 69.9 | 15.2 |
| −1 1 6 | 2.5170 | 35.64 | 2 | 48.0 | 0.4 | 69.9 | 15.2 |
| 0 5 0 | 2.4571 | 36.54 | 2 | 170.7 | 4.2 | 44.6 | 5.9 |
| 1 3 4 | 2.4530 | 36.60 | 2 | 126.7 | 2.3 | 46.4 | 6.4 |
| 1 3 −4 | 2.4457 | 36.72 | 2 | 168.5 | 4.0 | 49.8 | 7.3 |
| 0 5 2 | 2.4025 | 37.40 | 2 | 10.7 | 0.0 | 84.1 | 20.1 |
| 0 5 −2 | 2.3990 | 37.46 | 2 | 71.6 | 0.7 | 89.8 | 22.9 |
| 0 4 6 | 2.3822 | 37.73 | 2 | 91.5 | 1.1 | 43.5 | 5.3 |
| 1 1 7 | 2.3544 | 38.20 | 2 | 127.0 | 2.1 | 62.7 | 10.8 |
| 1 4 0 | 2.3542 | 38.20 | 2 | 49.9 | 0.3 | 75.5 | 15.6 |
| 1 1 −7 | 2.3476 | 38.31 | 2 | 139.1 | 2.5 | 56.0 | 8.6 |
| 1 4 1 | 2.3424 | 38.40 | 2 | 69.9 | 0.6 | 47.1 | 6.0 |
| 1 4 −1 | 2.3405 | 38.43 | 2 | 44.2 | 0.3 | 45.4 | 5.6 |
| 1 −1 7 | 2.3370 | 38.49 | 2 | 226.1 | 6.6 | 53.1 | 7.6 |
| −1 1 7 | 2.3348 | 38.53 | 2 | 237.1 | 7.2 | 51.4 | 7.1 |
| 1 3 5 | 2.3327 | 38.56 | 2 | 276.9 | 9.8 | 53.7 | 7.8 |
| 0 3 8 | 2.3255 | 38.69 | 2 | 159.1 | 3.2 | 71.2 | 13.6 |
| 1 3 −5 | 2.3249 | 38.70 | 2 | 246.4 | 7.7 | 51.5 | 7.1 |
| 0 2 9 | 2.3227 | 38.74 | 2 | 58.6 | 0.4 | 52.5 | 7.4 |
| 0 3 −8 | 2.3181 | 38.82 | 2 | 198.9 | 5.0 | 79.7 | 16.9 |
| 0 2 −9 | 2.3171 | 38.83 | 2 | 43.1 | 0.2 | 53.2 | 7.5 |
| 1 4 2 | 2.3063 | 39.02 | 2 | 132.0 | 2.2 | 45.5 | 5.4 |
| 1 4 −2 | 2.3027 | 39.09 | 2 | 175.3 | 3.8 | 46.4 | 5.7 |
| 1 −4 0 | 2.2955 | 39.21 | 2 | 18.7 | 0.0 | 47.7 | 5.9 |
| 1 −3 5 | 2.2850 | 39.40 | 2 | 162.2 | 3.2 | 47.4 | 5.8 |
| −1 4 1 | 2.2840 | 39.42 | 2 | 132.1 | 2.1 | 53.3 | 7.4 |
| 1 −4 1 | 2.2834 | 39.43 | 2 | 150.4 | 2.7 | 51.6 | 6.9 |
| 0 0 10 | 2.2549 | 39.95 | 2 | 167.7 | 3.3 | 72.0 | 13.1 |
| 0 1 10 | 2.2192 | 40.62 | 2 | 139.4 | 2.2 | 48.3 | 5.7 |
| 1 0 8 | 2.2109 | 40.78 | 2 | 293.3 | 9.7 | 103.0 | 25.8 |
| 1 0 −8 | 2.2066 | 40.86 | 2 | 294.5 | 9.7 | 103.1 | 25.8 |
| 1 4 4 | 2.1754 | 41.48 | 2 | 277.2 | 8.3 | 116.5 | 32.0 |
| 1 4 −4 | 2.1693 | 41.60 | 2 | 353.9 | 13.5 | 129.9 | 39.7 |
| −1 4 4 | 2.1270 | 42.47 | 2 | 331.6 | 11.3 | 129.9 | 38.2 |
| 1 −4 4 | 2.1250 | 42.51 | 2 | 357.6 | 13.2 | 135.8 | 41.7 |
| 1 4 5 | 2.0903 | 43.25 | 2 | 155.7 | 2.4 | 54.4 | 6.5 |
| 1 4 −5 | 2.0836 | 43.39 | 2 | 166.1 | 2.7 | 56.8 | 7.0 |
| 0 4 8 | 2.0802 | 43.47 | 2 | 98.3 | 0.9 | 52.4 | 6.0 |
| 0 4 −8 | 2.0731 | 43.62 | 2 | 75.8 | 0.6 | 49.5 | 5.3 |
| 1 4 6 | 1.9986 | 45.34 | 2 | 106.0 | 1.0 | 66.3 | 8.9 |
| 1 4 −6 | 1.9915 | 45.51 | 2 | 90.8 | 0.7 | 61.4 | 7.6 |
| −1 4 6 | 1.9601 | 46.28 | 2 | 106.6 | 1.0 | 74.6 | 10.8 |
| 1 −4 6 | 1.9579 | 46.34 | 2 | 103.1 | 0.9 | 73.1 | 10.4 |
| 1 5 4 | 1.9257 | 47.16 | 2 | 91.5 | 0.7 | 57.7 | 6.3 |
| 1 5 −4 | 1.9207 | 47.29 | 2 | 45.0 | 0.2 | 51.9 | 5.1 |
| 1 4 7 | 1.9043 | 47.72 | 2 | 176.4 | 2.5 | 75.8 | 10.6 |
| 1 4 −7 | 1.8971 | 47.91 | 2 | 138.4 | 1.5 | 67.2 | 8.3 |
| −1 5 4 | 1.8840 | 48.27 | 2 | 14.5 | 0.0 | 64.0 | 7.4 |
| 1 −5 4 | 1.8820 | 48.32 | 2 | 110.9 | 0.9 | 59.2 | 6.4 |
| 0 0 12 | 1.8791 | 48.40 | 2 | 600.1 | 27.6 | 216.3 | 84.5 |
| 1 2 10 | 1.8289 | 49.82 | 2 | 224.0 | 3.6 | 65.8 | 7.5 |
| 1 2 −10 | 1.8229 | 49.99 | 2 | 286.7 | 5.9 | 75.3 | 9.7 |
| −1 2 10 | 1.8119 | 50.32 | 2 | 281.6 | 5.6 | 77.6 | 10.2 |
| 1 −2 10 | 1.8119 | 50.32 | 2 | 269.3 | 5.1 | 71.8 | 8.7 |
| 1 4 8 | 1.8104 | 50.36 | 2 | 226.5 | 3.6 | 82.7 | 11.6 |
| 1 4 −8 | 1.8033 | 50.57 | 2 | 200.6 | 2.8 | 84.6 | 12.0 |
| 0 6 6 | 1.8006 | 50.66 | 2 | 486.9 | 16.4 | 137.6 | 31.7 |
| 0 6 −6 | 1.7954 | 50.81 | 2 | 487.0 | 16.3 | 138.2 | 31.8 |
| −1 4 8 | 1.7810 | 51.25 | 2 | 265.0 | 4.7 | 103.4 | 17.6 |
| 1 −4 8 | 1.7788 | 51.32 | 2 | 244.6 | 4.0 | 106.8 | 18.7 |
| 2 0 0 | 1.7778 | 51.35 | 2 | 483.2 | 15.6 | 247.1 | 100.0 |
| 1 6 2 | 1.7731 | 51.50 | 2 | 208.7 | 2.9 | 56.3 | 5.2 |
| 2 0 1 | 1.7726 | 51.51 | 2 | 242.6 | 3.9 | 70.5 | 8.1 |
| 2 1 0 | 1.7659 | 51.72 | 2 | 147.0 | 1.4 | 75.7 | 9.3 |
| 2 0 2 | 1.7567 | 52.02 | 2 | 93.6 | 0.6 | 62.7 | 6.3 |
| 2 0 −2 | 1.7556 | 52.05 | 2 | 68.5 | 0.3 | 57.1 | 5.2 |
| −1 6 2 | 1.7348 | 52.72 | 2 | 244.8 | 3.8 | 60.5 | 5.7 |
| 1 −6 2 | 1.7337 | 52.76 | 2 | 199.7 | 2.5 | 64.3 | 6.5 |
| 1 4 −9 | 1.7123 | 53.47 | 2 | 151.6 | 1.4 | 57.9 | 5.1 |
| 0 4 12 | 1.6053 | 57.35 | 2 | 406.0 | 8.6 | 75.1 | 7.7 |
| 0 4 −12 | 1.6004 | 57.54 | 2 | 403.8 | 8.4 | 72.4 | 7.1 |
| 2 2 −6 | 1.5619 | 59.10 | 2 | 280.5 | 3.8 | 61.6 | 5.0 |
| 0 8 0 | 1.5357 | 60.21 | 2 | 371.1 | 6.4 | 81.6 | 8.5 |
| 1 6 8 | 1.5164 | 61.06 | 2 | 140.6 | 0.9 | 69.6 | 6.0 |
| 1 6 −8 | 1.5109 | 61.31 | 2 | 199.7 | 1.8 | 80.6 | 8.1 |
| −1 6 8 | 1.4912 | 62.20 | 2 | 179.5 | 1.4 | 71.1 | 6.1 |
| 1 −6 8 | 1.4886 | 62.33 | 2 | 193.2 | 1.6 | 67.5 | 5.5 |
| 1 0 14 | 1.4682 | 63.29 | 2 | 158.7 | 1.1 | 70.9 | 6.0 |
| 1 0 −14 | 1.4660 | 63.39 | 2 | 195.4 | 1.6 | 81.4 | 7.8 |
| 1 6 9 | 1.4616 | 63.61 | 2 | 164.9 | 1.1 | 69.9 | 5.7 |
| 2 5 2 | 1.4467 | 64.34 | 2 | 119.0 | 0.6 | 85.0 | 8.3 |
| 2 5 −2 | 1.4454 | 64.41 | 2 | 112.2 | 0.5 | 82.0 | 7.7 |
| −2 5 2 | 1.4121 | 66.12 | 2 | 24.5 | 0.0 | 71.5 | 5.7 |
| 2 0 10 | 1.3974 | 66.90 | 2 | 114.2 | 0.5 | 94.1 | 9.7 |
| 2 0 −10 | 1.3947 | 67.05 | 2 | 129.1 | 0.6 | 94.2 | 9.7 |
| −1 6 10 | 1.3863 | 67.51 | 2 | 197.3 | 1.4 | 72.7 | 5.7 |
| 1 −6 10 | 1.3837 | 67.66 | 2 | 231.8 | 1.9 | 68.6 | 5.1 |

## Limits

As a test, six supercells were drawn from the harmonic phonons' own distribution of displacements, with zero-point motion. This is the rms force that the harmonic constants miss in them, as a share of the whole, at the first of 100, 300 and 600 K where it passes 40%. The test's supercell is smaller than the phonons', and has harmonic constants of its own. A large share need not shift an element's mean frequency much.

| T (K) | All atoms of ordering F1-1 | F | K | Ca | Rb | Au |
| --- | --- | --- | --- | --- | --- | --- |
| 300 | 38% | 38% | 75% | 36% | 34% | 28% |
| 600 | 52% | 52% | 69% | 55% | 47% | 35% |

| T (K) | All atoms of ordering F1-10 | F | K | Ca | Rb | Au |
| --- | --- | --- | --- | --- | --- | --- |
| 300 | 33% | 33% | 42% | 35% | 33% | 28% |
| 600 | 47% | 48% | 59% | 46% | 54% | 34% |

Texture, absorption, anomalous scattering and diffuse scattering are left out. Each ordering is periodic, so lines that come only from its order would be weaker, broader or absent in a disordered sample. In ordering F1-1 52% of the rms force at 600 K isn't harmonic, so its values at that temperature and above are rough. For K in ordering F1-1 75% of the rms force isn't harmonic at 300 K, so that element's motion is rough from there. In ordering F1-10 47% of the rms force at 600 K isn't harmonic, so its values at that temperature and above are rough. For K in ordering F1-10 42% of the rms force isn't harmonic at 300 K, so that element's motion is rough from there. No separate long-range electric term is added to the phonons, so the splitting of longitudinal from transverse optical modes is missing at Γ and rough near it.
